# Thermoelectric transport: KRb3Ca6Au2F18, polymorph F1

The bands are VASP's, in r²SCAN, with a Hubbard U where the polymorph has one.

The nominal charges in KRb3Ca6Au2F18 are K +1, Rb +1, Ca +2, Au +1 and F -1.

## Thermoelectric transport in KRb3Ca6Au2F18 (F1)

The values are those of one ordering, F1-1, which stands for 82% of the polymorph at 300 K. The other orderings are left out, and so is the scattering by disorder. The bands, and any rates of scattering, are those of the calculation of the carriers.

### From the bands alone

The Seebeck coefficient S is the mean entropy that a carrier takes with it, over its charge. It depends on how the time between collisions changes with energy, and not on its size, so with few carriers, all of one kind, the bands nearly settle it. Rigid bands are filled to each doping. Two simple models show how much it hangs on the scattering: one time for all carriers, and a rate in proportion to the density of states, as sound waves give. σ/τ is the conductivity for each second of that one time. A mean S is tr(σS)/tr σ, in which each direction counts by its conductivity, so off-diagonal terms can put it outside the three entries shown. The second model's rate can turn the sign of S, which is that model's doing and no prediction. Where heat excites about as many carriers as the doping gives, electrons and holes cancel in S, which then hangs on the gap and on the ratio of their times.

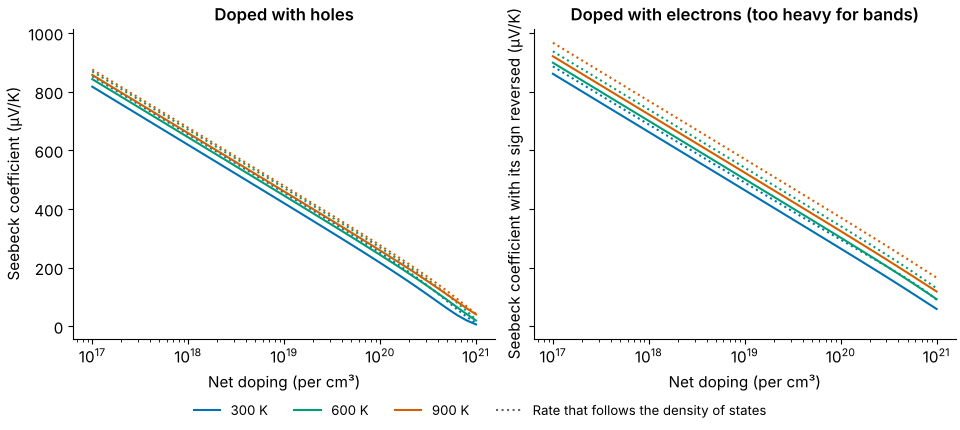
The Seebeck coefficient of KRb3Ca6Au2F18 (F1) from its bands alone, for grains side by side. Solid lines give every carrier the same time between collisions, and dotted ones a rate of scattering in proportion to the density of states. Where the carriers are too heavy for bands, the values are only formal.

With holes, BoltzTraP2's sums give the following, with S in μV/K:

| T (K) | Net doping per cm³ | Fermi level into the band (eV) | S xx | S yy | S zz | Mean S | Mean S in the second model | σ/τ (S/(m s)) |
| --- | --- | --- | --- | --- | --- | --- | --- | --- |
| 300 | 10¹⁷ | −0.206 | +817 | +734 | +741 | +817 | +852 | 1.09×10¹⁵ |
| 300 | 3×10¹⁷ | −0.178 | +722 | +640 | +646 | +722 | +758 | 3.28×10¹⁵ |
| 300 | 10¹⁸ | −0.147 | +618 | +536 | +543 | +618 | +654 | 1.09×10¹⁶ |
| 300 | 3×10¹⁸ | −0.118 | +524 | +441 | +448 | +524 | +559 | 3.28×10¹⁶ |
| 300 | 10¹⁹ | −0.087 | +420 | +337 | +343 | +419 | +455 | 1.09×10¹⁷ |
| 300 | 3×10¹⁹ | −0.057 | +324 | +240 | +247 | +324 | +359 | 3.27×10¹⁷ |
| 300 | 10²⁰ | −0.022 | +216 | +129 | +138 | +216 | +251 | 1.08×10¹⁸ |
| 300 | 3×10²⁰ | +0.023 | +112 | +16 | +32 | +112 | +143 | 3.15×10¹⁸ |
| 300 | 10²¹ | +0.182 | +6 | −55 | 0 | +6 | +11 | 7.62×10¹⁸ |
| 600 | 10¹⁷ | −0.433 | +843 | +764 | +777 | +842 | +869 | 1.00×10¹⁵ |
| 600 | 3×10¹⁷ | −0.377 | +748 | +669 | +682 | +748 | +774 | 3.01×10¹⁵ |
| 600 | 10¹⁸ | −0.314 | +644 | +565 | +578 | +644 | +670 | 1.00×10¹⁶ |
| 600 | 3×10¹⁸ | −0.257 | +549 | +470 | +484 | +549 | +576 | 3.01×10¹⁶ |
| 600 | 10¹⁹ | −0.194 | +445 | +366 | +379 | +445 | +471 | 1.00×10¹⁷ |
| 600 | 3×10¹⁹ | −0.136 | +350 | +270 | +284 | +350 | +376 | 2.99×10¹⁷ |
| 600 | 10²⁰ | −0.068 | +243 | +161 | +177 | +243 | +269 | 9.87×10¹⁷ |
| 600 | 3×10²⁰ | +0.009 | +141 | +51 | +75 | +141 | +163 | 2.85×10¹⁸ |
| 600 | 10²¹ | +0.184 | +20 | −69 | +2 | +20 | +23 | 7.05×10¹⁸ |
| 900 | 10¹⁷ | −0.669 | +857 | +782 | +801 | +857 | +875 | 9.10×10¹⁴ |
| 900 | 3×10¹⁷ | −0.584 | +762 | +687 | +707 | +762 | +781 | 2.73×10¹⁵ |
| 900 | 10¹⁸ | −0.490 | +658 | +584 | +603 | +658 | +677 | 9.09×10¹⁵ |
| 900 | 3×10¹⁸ | −0.405 | +564 | +489 | +508 | +564 | +582 | 2.73×10¹⁶ |
| 900 | 10¹⁹ | −0.311 | +460 | +385 | +404 | +460 | +478 | 9.08×10¹⁶ |
| 900 | 3×10¹⁹ | −0.224 | +364 | +289 | +309 | +364 | +383 | 2.71×10¹⁷ |
| 900 | 10²⁰ | −0.123 | +258 | +181 | +203 | +258 | +276 | 8.92×10¹⁷ |
| 900 | 3×10²⁰ | −0.017 | +158 | +75 | +105 | +158 | +173 | 2.55×10¹⁸ |
| 900 | 10²¹ | +0.180 | +40 | −36 | +20 | +40 | +42 | 6.39×10¹⁸ |

With four different tenths of the k-points left out of the fit, the mean S at 300 K and 10¹⁹ holes per cm³ is +419.5, +419.5, +419.5 and +419.4.

With electrons, which are too heavy for band transport, so that these are formal values, BoltzTraP2's sums give the following, with S in μV/K:

| T (K) | Net doping per cm³ | Fermi level into the band (eV) | S xx | S yy | S zz | Mean S | Mean S in the second model | σ/τ (S/(m s)) |
| --- | --- | --- | --- | --- | --- | --- | --- | --- |
| 300 | 10¹⁷ | −0.208 | −870 | −776 | −771 | −861 | −886 | 3.49×10¹⁴ |
| 300 | 3×10¹⁷ | −0.179 | −775 | −681 | −677 | −766 | −791 | 1.05×10¹⁵ |
| 300 | 10¹⁸ | −0.148 | −672 | −578 | −573 | −662 | −688 | 3.49×10¹⁵ |
| 300 | 3×10¹⁸ | −0.120 | −577 | −483 | −478 | −568 | −593 | 1.05×10¹⁶ |
| 300 | 10¹⁹ | −0.088 | −473 | −379 | −374 | −464 | −490 | 3.48×10¹⁶ |
| 300 | 3×10¹⁹ | −0.059 | −378 | −283 | −278 | −369 | −396 | 1.04×10¹⁷ |
| 300 | 10²⁰ | −0.026 | −273 | −176 | −172 | −265 | −295 | 3.42×10¹⁷ |
| 300 | 3×10²⁰ | +0.010 | −175 | −70 | −67 | −168 | −204 | 9.93×10¹⁷ |
| 300 | 10²¹ | +0.084 | −61 | +72 | +61 | −59 | −91 | 3.06×10¹⁸ |
| 600 | 10¹⁷ | −0.450 | −903 | −806 | −805 | −899 | −937 | 3.18×10¹⁴ |
| 600 | 3×10¹⁷ | −0.393 | −809 | −711 | −711 | −804 | −843 | 9.55×10¹⁴ |
| 600 | 10¹⁸ | −0.331 | −705 | −607 | −607 | −700 | −739 | 3.18×10¹⁵ |
| 600 | 3×10¹⁸ | −0.274 | −610 | −512 | −512 | −605 | −644 | 9.55×10¹⁵ |
| 600 | 10¹⁹ | −0.212 | −506 | −408 | −408 | −502 | −540 | 3.18×10¹⁶ |
| 600 | 3×10¹⁹ | −0.154 | −411 | −313 | −312 | −407 | −446 | 9.52×10¹⁶ |
| 600 | 10²⁰ | −0.088 | −306 | −206 | −206 | −302 | −341 | 3.16×10¹⁷ |
| 600 | 3×10²⁰ | −0.022 | −208 | −101 | −102 | −205 | −244 | 9.33×10¹⁷ |
| 600 | 10²¹ | +0.087 | −94 | +44 | +33 | −92 | −129 | 2.95×10¹⁸ |
| 900 | 10¹⁷ | −0.700 | −924 | −821 | −824 | −921 | −967 | 3.06×10¹⁴ |
| 900 | 3×10¹⁷ | −0.615 | −829 | −726 | −729 | −826 | −872 | 9.17×10¹⁴ |
| 900 | 10¹⁸ | −0.521 | −725 | −622 | −625 | −722 | −768 | 3.06×10¹⁵ |
| 900 | 3×10¹⁸ | −0.436 | −631 | −528 | −531 | −627 | −674 | 9.17×10¹⁵ |
| 900 | 10¹⁹ | −0.342 | −527 | −424 | −427 | −524 | −570 | 3.06×10¹⁶ |
| 900 | 3×10¹⁹ | −0.256 | −432 | −328 | −331 | −429 | −475 | 9.16×10¹⁶ |
| 900 | 10²⁰ | −0.159 | −327 | −221 | −225 | −324 | −371 | 3.04×10¹⁷ |
| 900 | 3×10²⁰ | −0.062 | −230 | −118 | −123 | −228 | −274 | 9.03×10¹⁷ |
| 900 | 10²¹ | +0.083 | −120 | +24 | +6 | −118 | −166 | 2.91×10¹⁸ |

With four different tenths of the k-points left out of the fit, the mean S at 300 K and 10¹⁹ electrons per cm³ is −464.0, −464.2, −463.7 and −464.1.

### With calculated scattering

The power factor S²σ needs the time between collisions, which the calculation of the mobility gave state by state. The figure of merit is zT = S²σT/(κₑ + κₗ), where κₑ is the heat that the carriers conduct and κₗ the lattice's. The means are for grains side by side, which is the most that a polycrystal can conduct. In their Seebeck coefficient each direction counts by its conductivity, whereas AMSET's printout, shown with the mobility, has the plain mean. By convention here, the highest power factor is sought only where the Seebeck coefficient is at least 100 μV/K in size, and the highest zT at any doping. L = κₑ/σT is the Lorenz number, which tends to π²k²/3e² in a metal. The lattice's conductivity is the polymorph's mean from its phonons in the learned potential, with that calculation's limits, which grow when it is hot: 0.80 W/(m K) at 300 K, 0.76 W/(m K) at 600 K and 0.72 W/(m K) at 900 K.

With holes at 300 K, the tensors that AMSET returned give:

| Holes per cm³ | σ (S/cm) | S (μV/K) | S²σ (μW/(cm K²)) | κₑ (W/(m K)) | L (10⁻⁸ V²/K²) | zT |
| --- | --- | --- | --- | --- | --- | --- |
| 3×10¹⁷ | 0.0977 | +667 | 0.0435 | 1.64×10⁻⁵ | 0.56 | 0.0016 |
| 10¹⁸ | 0.313 | +564 | 0.0998 | 5.34×10⁻⁵ | 0.57 | 0.0037 |
| 3×10¹⁸ | 0.874 | +472 | 0.194 | 1.55×10⁻⁴ | 0.59 | 0.0073 |
| 10¹⁹ | 2.56 | +371 | 0.352 | 4.92×10⁻⁴ | 0.64 | 0.013 |
| 3×10¹⁹ | 6.74 | +276 | 0.515 | 0.00144 | 0.71 | 0.019 |
| 10²⁰ | 18.7 | +170 | 0.542 | 0.00494 | 0.88 | 0.020 |
| 3×10²⁰ | 36.9 | +83 | 0.251 | 0.0164 | 1.49 | 0.0092 |
| 10²¹ | 94.2 | +17 | 0.0257 | 0.0527 | 1.87 | 9.0×10⁻⁴ |

The power factor peaks, between those rows, at 0.574 μW/(cm K²), with 6.3×10¹⁹ holes per cm³ and S = +211 μV/K. The coarser mesh gives 0.386. The figure of merit peaks, between those rows, at 0.0214, with 6.3×10¹⁹ holes per cm³ and S = +211 μV/K. The coarser mesh gives 0.0144. The best row has zT = 5.42×10⁻⁵ W/(m K²) × 300 K / (0.00494 + 0.801) W/(m K) = 0.020. A later zT, with the recalculated κₗ, replaces these, and the figure still shows the first.

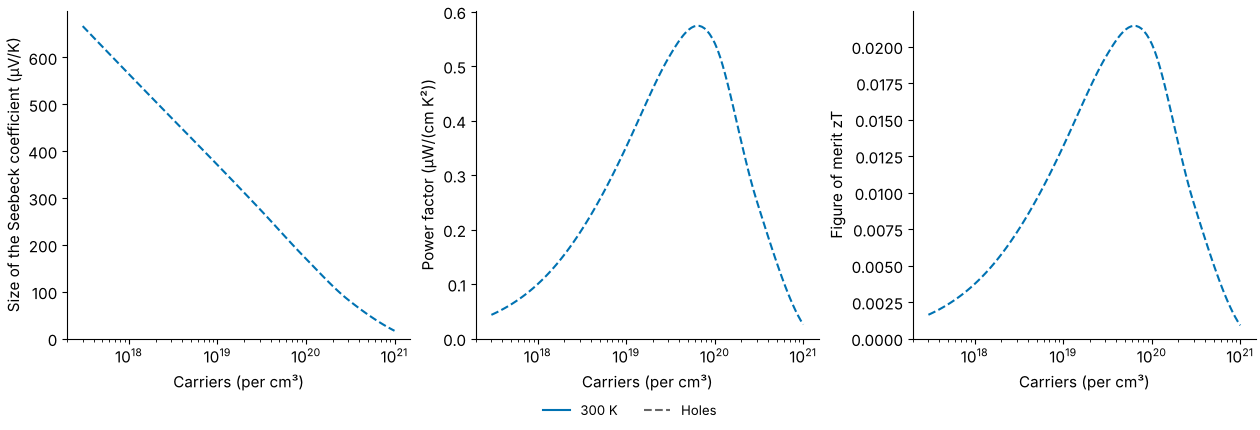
The Seebeck coefficient, power factor and figure of merit of KRb3Ca6Au2F18 (F1) against doping, for grains side by side, with calculated scattering rates. Each curve ends at 10²¹ per cm³, or sooner where the Fermi level lies too deep in the band for these sums. The free path is too short for the Boltzmann equation for holes at 300 K.

### Limits

The error bar on a Seebeck coefficient from the bands alone is its largest change when a tenth of the k-points is left out of the fit. An error bar on a value with calculated scattering is its change on a coarser mesh. That covers the sampling alone, and not the functional or the model. The holes' coupling to polar phonons is α = 8.3, and AMSET's rates are only of the first order in it, so their mobility from the Boltzmann equation is rough. Along [0 0 −1] and [0 −1 0] the holes' mass is over 3, so their motion that way would be by hopping, and band transport's values along it aren't to be believed. At 300 K the holes' free path is no more than an atomic spacing, so the Boltzmann equation fails there, with all that rests on it. Two of the holes' bands meet within 0.1 eV of the edge. The series rounds such a crossing, which can move the mass by more than its error bar. Two of the electrons' bands meet within 0.1 eV of the edge. The series rounds such a crossing, which can move the mass by more than its error bar. Spin–orbit coupling is left out of F1-1, though heavy elements make up much of a band edge in the run that relaxed the cell, so that side's mass is uncertain. No power factor is given for electrons. The electrons' conductivity mass is over 3 electron masses, so they would go only about an atomic spacing between collisions, and band transport doesn't describe them. The electrons are so heavy that they may hop, and the Seebeck coefficient of a band then doesn't apply. The error bar on zT also has that of the lattice's conductivity, 4% at 300 K and taken as the same share when hot, added in quadrature. A power factor is only as good as the mobility, whose limits it shares, and so is zT. The bands are taken as rigid, and as they are at 0 K. Whether the crystal can be doped so far, or survives these temperatures, isn't decided here.
